# Band edges against the vacuum: Rb3Sb5Br28, polymorph S1

The nominal charges in Rb3Sb5Br28 are Rb +1, Sb +5 and Br -1.

## Set-up

The slabs are cut from polymorph S1, as DFT relaxed it. The slabs are those of the surface energies, with the same indices.

A crystal's levels have no zero of their own, so a slab ties them to the vacuum. A thin slab's own levels are moved by its faces and by confinement, so the crystal's edges are carried into it instead, by the potential at the cores of the atoms in its middle. The ionisation energy runs from the valence top to the vacuum, and the electron affinity from the conduction bottom. Both depend on the face, through its dipole.

## The crystal

In r²SCAN+rVV10 on a 3×2×2 mesh, VASP printed the potential at each atom's core, and the levels at the k-points of the two edges:

```
 average (electrostatic) potential at core
       1 -69.7956       2 -69.2336       3 -69.3770       4 -69.4307       5 -69.4410
       6 -69.6056       7 -69.4080       8 -69.5163       9 -69.6096      10 -69.3654
      11 -69.1785      12 -69.5671      13 -69.4889      14 -69.3495      15 -69.2942
      16 -69.5505      17 -69.3532      18 -69.2686      19 -69.6597      20 -70.0258
      21 -69.4974      22 -69.2926      23 -69.4144      24 -69.4245      25 -69.5458
      26 -70.1528      27 -69.5292      28 -70.0608      29 -59.7730      30 -60.0276
      31 -59.8832      32 -93.4831      33 -92.4353      34 -93.2877      35 -93.4142
      36 -92.4251

 k-point     8 :       0.3333    0.5000    0.5000
  band No.  band energies     occupation 
    147      -0.5715      2.00000
    148      -0.3723      2.00000
    149      -0.3163      2.00000
    150       0.8130      0.00000
    151       0.9669      0.00000
    152       1.0953      0.00000

 k-point     1 :       0.0000    0.0000    0.0000
  band No.  band energies     occupation 
    147      -0.5001      2.00000
    148      -0.4500      2.00000
    149      -0.3804      2.00000
    150       0.6081      0.00000
    151       1.0122      0.00000
    152       1.1628      0.00000
```

The highest filled level is −0.316 eV and the lowest empty one 0.608, on the crystal's own zero. The band structure of this state, which has more k-points and is given with its DFT results, found its top 0.000 eV above the mesh's, so at −0.316 eV, and a gap of 0.925.

## The (001) face

The slab has 72 atoms in 2 repeats of the crystal, and as cut is 20.7 Å thick. No thicker one was run in DFT.

This is VASP's electrostatic energy of an electron, averaged over planes, on the slab's own zero. Each pair is a height above the slab's middle in Å and the energy in eV.

```
−17.79 4.331; −17.29 4.331; −16.79 4.331; −16.29 4.331; −15.79 4.331; −15.29 4.331; −14.79 4.331; −14.29 4.330; −13.79 4.330; −13.29 4.328; −12.79 4.321; −12.29 4.289; −11.79 4.126; −11.29 3.299; −10.79 0.158; −10.29 −2.628; −9.79 −2.711; −9.29 −2.498; −8.79 −3.352; −8.29 −3.111; −7.79 −2.943; −7.29 −3.918; −6.79 −2.324; −6.29 1.237; −5.79 2.605; −5.29 −0.491; −4.79 −5.396; −4.29 −6.167; −3.79 −3.636; −3.29 −2.323; −2.79 −1.498; −2.29 −2.582; −1.79 −5.634; −1.29 −6.108; −0.79 −1.924; −0.29 1.391; 0.21 1.855; 0.71 −1.775; 1.21 −3.831; 1.71 −3.585; 2.21 −2.995; 2.71 −3.601; 3.21 −3.423; 3.71 −4.201; 4.21 −3.601; 4.71 −0.590; 5.21 1.823; 5.71 1.072; 6.21 −3.840; 6.71 −6.817; 7.21 −5.220; 7.71 −2.837; 8.21 −2.586; 8.71 −2.250; 9.21 −4.510; 9.71 −5.934; 10.21 −4.095; 10.71 −0.190; 11.21 2.514; 11.71 3.508; 12.21 3.700; 12.71 3.738; 13.21 3.745; 13.71 3.747; 14.21 3.747; 14.71 3.747; 15.21 3.747; 15.71 3.747; 16.21 3.748; 16.71 3.748; 17.21 3.748; 17.71 3.748
```

The vacuum level, read 1.5 Å from the cell's edge, is 4.331 eV below the slab and 3.748 above it. It changes by 0.001 eV over the next 0.7 Å inward.

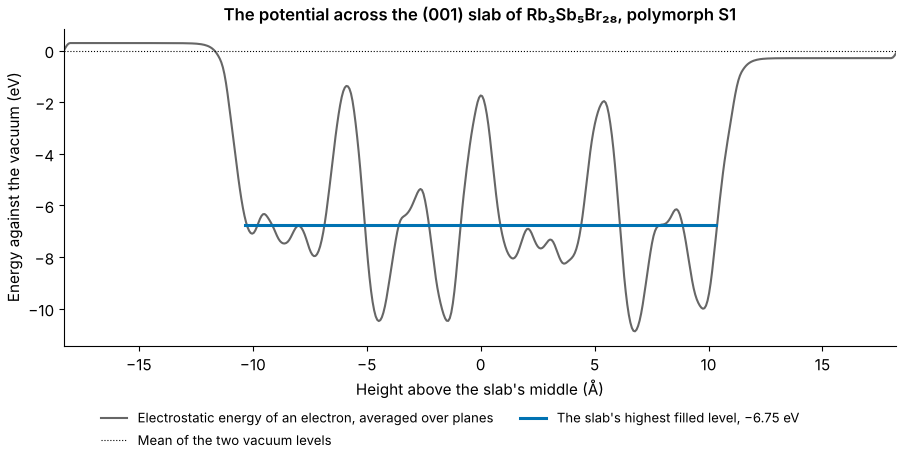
The potential across the (001) slab in r²SCAN+rVV10, with the slab's own highest filled level. The step at the cell's edge is the dipole correction.

VASP printed the potential at each atom's core, and the levels at the k-points of the slab's highest filled one and its lowest empty one:

```
 average (electrostatic) potential at core
       1 -71.5323       2 -71.7230       3 -71.5729       4 -71.6033       5 -71.5410
       6 -71.5557       7 -71.7011       8 -71.6264       9 -71.7055      10 -71.8084
      11 -71.7029      12 -71.6506      13 -72.0614      14 -72.0145      15 -71.6646
      16 -71.9620      17 -71.9754      18 -71.8764      19 -71.7844      20 -72.4483
      21 -72.0230      22 -72.0030      23 -71.7868      24 -72.0709      25 -72.2903
      26 -71.8791      27 -72.5982      28 -72.6902      29 -72.0651      30 -72.0126
      31 -72.1345      32 -72.0669      33 -71.9876      34 -71.9504      35 -71.9230
      36 -72.1012      37 -72.2552      38 -71.9020      39 -72.1852      40 -72.0551
      41 -72.4733      42 -72.3238      43 -71.9614      44 -72.2707      45 -72.3030
      46 -72.2083      47 -72.1978      48 -72.8212      49 -72.3223      50 -72.2623
      51 -72.1269      52 -72.3614      53 -72.3565      54 -72.1224      55 -72.4526
      56 -72.6080      57 -62.3235      58 -62.2788      59 -62.2713      60 -62.7002
      61 -62.6349      62 -62.7901      63 -94.8674      64 -95.6264      65 -94.7029
      66 -95.9360      67 -95.7625      68 -95.0748      69 -96.0819      70 -95.0906
      71 -96.2601      72 -96.1315

 k-point     4 :       0.3333    0.5000    0.0000
  band No.  band energies     occupation 
    296      -2.9434      2.00000
    297      -2.7940      2.00000
    298      -2.7130      2.00000
    299      -1.9416      0.00000
    300      -1.7797      0.00000
    301      -1.7187      0.00000

 k-point     1 :       0.0000    0.0000    0.0000
  band No.  band energies     occupation 
    296      -2.9171      2.00000
    297      -2.8638      2.00000
    298      -2.7783      2.00000
    299      -2.0723      0.00000
    300      -1.8105      0.00000
    301      -1.7260      0.00000
```

The potential at each atom's core, in eV, is compared with that at the same site of the crystal. The atoms marked as inner give the shift between the two zeros, and the others show how far the face's influence reaches.

| Atom | Height (Å) | In the slab | In the crystal | Shift | Inner |
| --- | --- | --- | --- | --- | --- |
| Br 2 | −10.44 | −71.723 | −69.408 | −2.315 |  |
| Br 1 | −10.43 | −71.532 | −69.441 | −2.091 |  |
| Br 5 | −10.31 | −71.541 | −69.365 | −2.176 |  |
| Br 3 | −10.01 | −71.573 | −69.497 | −2.076 |  |
| Br 4 | −9.90 | −71.603 | −69.431 | −2.173 |  |
| Sb 63 | −9.33 | −94.867 | −92.435 | −2.432 |  |
| Br 7 | −8.84 | −71.701 | −69.269 | −2.432 |  |
| Sb 64 | −8.71 | −95.626 | −93.414 | −2.212 |  |
| Br 6 | −8.58 | −71.556 | −69.294 | −2.261 |  |
| Sb 65 | −8.15 | −94.703 | −92.425 | −2.278 |  |
| Rb 57 | −7.64 | −62.324 | −60.028 | −2.296 |  |
| Br 8 | −7.36 | −71.626 | −69.414 | −2.212 |  |
| Br 9 | −7.26 | −71.706 | −69.567 | −2.138 |  |
| Br 10 | −7.09 | −71.808 | −69.234 | −2.575 |  |
| Br 11 | −6.88 | −71.703 | −69.489 | −2.214 |  |
| Br 12 | −6.81 | −71.651 | −69.353 | −2.297 |  |
| Br 13 | −4.85 | −72.061 | −69.660 | −2.402 |  |
| Br 14 | −4.82 | −72.014 | −69.610 | −2.405 |  |
| Br 15 | −4.76 | −71.665 | −69.178 | −2.486 |  |
| Br 16 | −4.49 | −71.962 | −69.516 | −2.446 | yes |
| Br 17 | −4.43 | −71.975 | −69.546 | −2.430 | yes |
| Br 18 | −4.42 | −71.876 | −69.424 | −2.452 | yes |
| Br 19 | −4.34 | −71.784 | −69.350 | −2.435 | yes |
| Rb 58 | −4.13 | −62.279 | −59.883 | −2.396 | yes |
| Br 20 | −3.52 | −72.448 | −70.026 | −2.422 | yes |
| Sb 66 | −3.09 | −95.936 | −93.483 | −2.453 | yes |
| Sb 67 | −3.06 | −95.763 | −93.288 | −2.475 | yes |
| Rb 59 | −1.98 | −62.271 | −59.773 | −2.498 | yes |
| Br 21 | −1.79 | −72.023 | −69.550 | −2.472 | yes |
| Br 22 | −1.71 | −72.003 | −69.529 | −2.474 | yes |
| Br 23 | −1.64 | −71.787 | −69.293 | −2.494 | yes |
| Br 24 | −1.63 | −72.071 | −69.606 | −2.465 | yes |
| Br 25 | −1.34 | −72.290 | −69.796 | −2.495 | yes |
| Br 26 | −1.33 | −71.879 | −69.377 | −2.502 | yes |
| Br 27 | −0.88 | −72.598 | −70.061 | −2.537 | yes |
| Br 28 | −0.86 | −72.690 | −70.153 | −2.537 | yes |
| Br 29 | 0.86 | −72.065 | −69.441 | −2.624 | yes |
| Br 30 | 1.05 | −72.013 | −69.408 | −2.605 | yes |
| Br 31 | 1.08 | −72.135 | −69.497 | −2.637 | yes |
| Br 32 | 1.22 | −72.067 | −69.431 | −2.636 | yes |
| Br 33 | 1.31 | −71.988 | −69.365 | −2.622 | yes |
| Sb 68 | 1.95 | −95.075 | −92.435 | −2.639 | yes |
| Br 34 | 2.20 | −71.950 | −69.294 | −2.656 | yes |
| Sb 69 | 2.53 | −96.082 | −93.414 | −2.668 | yes |
| Br 35 | 2.98 | −71.923 | −69.269 | −2.654 | yes |
| Sb 70 | 3.02 | −95.091 | −92.425 | −2.665 | yes |
| Rb 60 | 3.56 | −62.700 | −60.028 | −2.673 | yes |
| Br 36 | 3.87 | −72.101 | −69.414 | −2.687 | yes |
| Br 37 | 4.01 | −72.255 | −69.567 | −2.688 | yes |
| Br 38 | 4.06 | −71.902 | −69.234 | −2.668 | yes |
| Br 39 | 4.24 | −72.185 | −69.489 | −2.696 | yes |
| Br 40 | 4.66 | −72.055 | −69.353 | −2.702 | yes |
| Br 42 | 6.35 | −72.324 | −69.610 | −2.714 |  |
| Br 41 | 6.40 | −72.473 | −69.660 | −2.814 |  |
| Br 43 | 6.58 | −71.961 | −69.178 | −2.783 |  |
| Br 44 | 6.72 | −72.271 | −69.516 | −2.754 |  |
| Br 46 | 6.76 | −72.208 | −69.424 | −2.784 |  |
| Br 45 | 6.76 | −72.303 | −69.546 | −2.757 |  |
| Br 47 | 6.95 | −72.198 | −69.350 | −2.848 |  |
| Rb 61 | 7.04 | −62.635 | −59.883 | −2.752 |  |
| Br 48 | 7.75 | −72.821 | −70.026 | −2.795 |  |
| Sb 71 | 8.12 | −96.260 | −93.483 | −2.777 |  |
| Sb 72 | 8.22 | −96.132 | −93.288 | −2.844 |  |
| Rb 62 | 9.00 | −62.790 | −59.773 | −3.017 |  |
| Br 49 | 9.40 | −72.322 | −69.550 | −2.772 |  |
| Br 50 | 9.45 | −72.262 | −69.529 | −2.733 |  |
| Br 51 | 9.58 | −72.127 | −69.293 | −2.834 |  |
| Br 52 | 9.72 | −72.361 | −69.606 | −2.756 |  |
| Br 53 | 9.86 | −72.356 | −69.796 | −2.561 |  |
| Br 54 | 9.93 | −72.122 | −69.377 | −2.745 |  |
| Br 56 | 10.40 | −72.608 | −70.153 | −2.455 |  |
| Br 55 | 10.49 | −72.453 | −70.061 | −2.392 |  |

The 33 inner atoms' mean shift is −2.561 eV, with a scatter of 0.022 about a slope that, if it went on, would drop 0.34 eV from the middle to a side.

No band edges are taken from this face, since its two sides differ, and its middle holds a field of about 0.03 V/Å, in a slab 21 Å thick. Its own highest filled level lies 7.04 and 6.46 eV under the vacuum below and above.

## The (110) face

The slab has 72 atoms in 2 repeats of the crystal, and as cut is 15.7 Å thick. No thicker one was run in DFT.

This is VASP's electrostatic energy of an electron, averaged over planes, on the slab's own zero. Each pair is a height above the slab's middle in Å and the energy in eV.

```
−15.32 3.357; −14.82 3.357; −14.32 3.357; −13.82 3.357; −13.32 3.357; −12.82 3.357; −12.32 3.357; −11.82 3.357; −11.32 3.357; −10.82 3.357; −10.32 3.355; −9.82 3.345; −9.32 3.287; −8.82 2.942; −8.32 2.538; −7.82 2.470; −7.32 2.348; −6.82 0.532; −6.32 −1.421; −5.82 −1.622; −5.32 −1.788; −4.82 −2.872; −4.32 −3.242; −3.82 −3.105; −3.32 −3.001; −2.82 −3.703; −2.32 −4.433; −1.82 −4.712; −1.32 −4.103; −0.82 −3.631; −0.32 −2.936; 0.18 −2.194; 0.68 −1.777; 1.18 −2.443; 1.68 −3.077; 2.18 −3.866; 2.68 −3.830; 3.18 −2.882; 3.68 −3.221; 4.18 −3.473; 4.68 −3.967; 5.18 −4.476; 5.68 −5.252; 6.18 −4.620; 6.68 −3.594; 7.18 −2.037; 7.68 −0.524; 8.18 1.139; 8.68 2.011; 9.18 2.305; 9.68 2.361; 10.18 2.371; 10.68 2.374; 11.18 2.374; 11.68 2.374; 12.18 2.374; 12.68 2.374; 13.18 2.374; 13.68 2.374; 14.18 2.374; 14.68 2.374; 15.18 2.374
```

The vacuum level, read 1.5 Å from the cell's edge, is 3.357 eV below the slab and 2.374 above it. It changes by 0.000 eV over the next 0.7 Å inward.

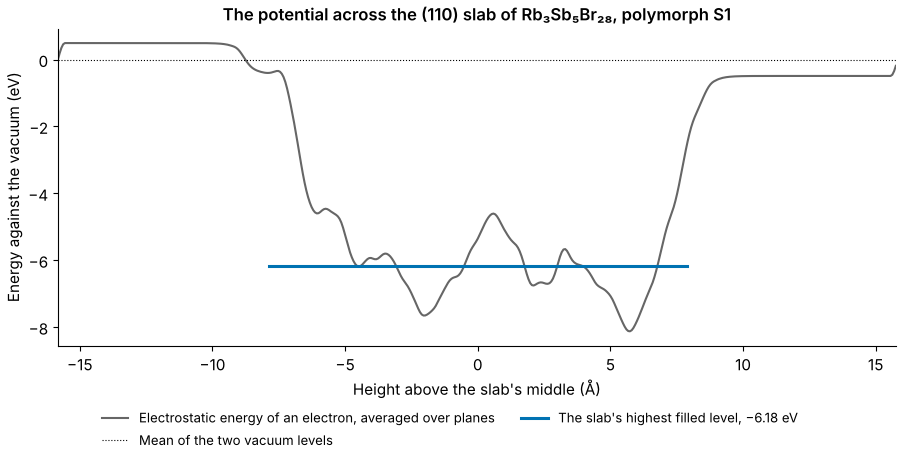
The potential across the (110) slab in r²SCAN+rVV10, with the slab's own highest filled level. The step at the cell's edge is the dipole correction.

VASP printed the potential at each atom's core, and the levels at the k-points of the slab's highest filled one and its lowest empty one:

```
 average (electrostatic) potential at core
       1 -72.6973       2 -72.6199       3 -73.2555       4 -72.8319       5 -72.3321
       6 -72.5289       7 -72.3083       8 -72.5371       9 -72.6235      10 -72.2448
      11 -72.2784      12 -72.4417      13 -72.3569      14 -72.8194      15 -72.9936
      16 -72.7742      17 -72.4244      18 -72.3501      19 -72.2713      20 -72.5097
      21 -72.4890      22 -72.7106      23 -72.5750      24 -72.5461      25 -72.7945
      26 -73.4106      27 -72.9311      28 -72.7993      29 -72.6860      30 -73.1151
      31 -73.4927      32 -73.4635      33 -72.7243      34 -73.0903      35 -72.8980
      36 -72.6992      37 -72.7771      38 -72.8417      39 -72.9970      40 -73.0749
      41 -73.0791      42 -73.0936      43 -73.2489      44 -73.0879      45 -72.9992
      46 -72.8459      47 -72.7064      48 -72.9117      49 -72.8992      50 -73.1016
      51 -72.9825      52 -73.0560      53 -73.0661      54 -73.1043      55 -73.0279
      56 -73.0403      57 -63.1869      58 -63.0095      59 -63.3538      60 -63.3745
      61 -63.7249      62 -63.8958      63 -95.6095      64 -96.3796      65 -96.4551
      66 -95.6558      67 -96.7444      68 -95.8114      69 -96.8223      70 -97.0186
      71 -96.1468      72 -97.0933

 k-point     4 :       0.5000    0.5000    0.0000
  band No.  band energies     occupation 
    296      -3.5828      2.00000
    297      -3.3880      2.00000
    298      -3.3098      2.00000
    299      -2.7880      0.00000
    300      -2.7102      0.00000
    301      -2.4925      0.00000

 k-point     1 :       0.0000    0.0000    0.0000
  band No.  band energies     occupation 
    296      -3.5807      2.00000
    297      -3.3932      2.00000
    298      -3.3338      2.00000
    299      -2.9084      0.00000
    300      -2.6546      0.00000
    301      -2.4805      0.00000
```

The potential at each atom's core, in eV, is compared with that at the same site of the crystal. The atoms marked as inner give the shift between the two zeros, and the others show how far the face's influence reaches.

| Atom | Height (Å) | In the slab | In the crystal | Shift | Inner |
| --- | --- | --- | --- | --- | --- |
| Br 1 | −8.19 | −72.697 | −70.061 | −2.636 |  |
| Br 2 | −6.58 | −72.620 | −69.660 | −2.960 |  |
| Br 5 | −6.33 | −72.332 | −69.353 | −2.979 |  |
| Sb 63 | −6.28 | −95.609 | −92.425 | −3.184 |  |
| Br 4 | −6.04 | −72.832 | −70.026 | −2.806 |  |
| Br 3 | −5.93 | −73.255 | −70.153 | −3.103 |  |
| Br 6 | −5.47 | −72.529 | −69.606 | −2.923 |  |
| Br 7 | −5.01 | −72.308 | −69.377 | −2.931 |  |
| Br 8 | −4.94 | −72.537 | −69.294 | −3.243 |  |
| Br 10 | −4.90 | −72.245 | −69.350 | −2.895 |  |
| Rb 57 | −4.47 | −63.187 | −59.883 | −3.304 |  |
| Br 9 | −4.44 | −72.624 | −69.365 | −3.258 |  |
| Br 11 | −4.31 | −72.278 | −69.414 | −2.864 |  |
| Br 12 | −4.27 | −72.442 | −69.489 | −2.953 |  |
| Br 13 | −3.91 | −72.357 | −69.497 | −2.859 |  |
| Sb 64 | −3.61 | −96.380 | −93.288 | −3.092 |  |
| Br 14 | −3.49 | −72.819 | −69.550 | −3.269 |  |
| Br 15 | −3.19 | −72.994 | −69.796 | −3.198 |  |
| Br 16 | −3.11 | −72.774 | −69.516 | −3.258 |  |
| Sb 65 | −2.71 | −96.455 | −93.414 | −3.041 | yes |
| Br 17 | −2.66 | −72.424 | −69.234 | −3.191 | yes |
| Br 18 | −2.40 | −72.350 | −69.293 | −3.058 | yes |
| Br 19 | −2.29 | −72.271 | −69.178 | −3.093 | yes |
| Sb 66 | −1.92 | −95.656 | −92.435 | −3.221 | yes |
| Br 20 | −1.86 | −72.510 | −69.424 | −3.085 | yes |
| Sb 67 | −1.84 | −96.744 | −93.483 | −3.261 | yes |
| Br 21 | −1.75 | −72.489 | −69.269 | −3.220 | yes |
| Br 22 | −1.50 | −72.711 | −69.567 | −3.144 | yes |
| Br 23 | −1.11 | −72.575 | −69.441 | −3.134 | yes |
| Br 24 | −1.07 | −72.546 | −69.431 | −3.115 | yes |
| Rb 58 | −0.86 | −63.010 | −59.773 | −3.236 | yes |
| Br 25 | −0.56 | −72.794 | −69.529 | −3.265 | yes |
| Br 26 | −0.51 | −73.411 | −70.061 | −3.350 | yes |
| Br 27 | −0.30 | −72.931 | −69.610 | −3.322 | yes |
| Br 28 | −0.15 | −72.799 | −69.546 | −3.254 | yes |
| Rb 59 | 0.15 | −63.354 | −60.028 | −3.326 | yes |
| Br 29 | 0.51 | −72.686 | −69.408 | −3.278 | yes |
| Sb 68 | 0.92 | −95.811 | −92.425 | −3.386 | yes |
| Br 30 | 0.93 | −73.115 | −69.660 | −3.455 | yes |
| Br 31 | 1.42 | −73.493 | −70.153 | −3.340 | yes |
| Br 32 | 1.52 | −73.463 | −70.026 | −3.438 | yes |
| Br 33 | 1.77 | −72.724 | −69.353 | −3.371 | yes |
| Br 34 | 1.95 | −73.090 | −69.606 | −3.485 | yes |
| Br 35 | 2.34 | −72.898 | −69.377 | −3.521 | yes |
| Br 36 | 2.35 | −72.699 | −69.294 | −3.405 | yes |
| Br 37 | 2.45 | −72.777 | −69.365 | −3.412 | yes |
| Br 38 | 2.45 | −72.842 | −69.350 | −3.492 | yes |
| Rb 60 | 2.73 | −63.374 | −59.883 | −3.491 | yes |
| Br 39 | 3.07 | −72.997 | −69.414 | −3.583 |  |
| Br 40 | 3.15 | −73.075 | −69.489 | −3.586 |  |
| Br 41 | 3.38 | −73.079 | −69.497 | −3.582 |  |
| Sb 69 | 3.80 | −96.822 | −93.288 | −3.535 |  |
| Br 42 | 3.94 | −73.094 | −69.550 | −3.543 |  |
| Br 43 | 4.09 | −73.249 | −69.796 | −3.453 |  |
| Br 44 | 4.26 | −73.088 | −69.516 | −3.572 |  |
| Br 45 | 4.60 | −72.999 | −69.234 | −3.766 |  |
| Sb 70 | 4.68 | −97.019 | −93.414 | −3.604 |  |
| Br 46 | 5.00 | −72.846 | −69.293 | −3.553 |  |
| Br 47 | 5.15 | −72.706 | −69.178 | −3.528 |  |
| Sb 71 | 5.51 | −96.147 | −92.435 | −3.712 |  |
| Br 48 | 5.52 | −72.912 | −69.424 | −3.487 |  |
| Sb 72 | 5.59 | −97.093 | −93.483 | −3.610 |  |
| Br 49 | 5.92 | −72.899 | −69.269 | −3.631 |  |
| Br 50 | 5.97 | −73.102 | −69.567 | −3.535 |  |
| Rb 61 | 6.27 | −63.725 | −59.773 | −3.952 |  |
| Br 51 | 6.29 | −72.983 | −69.441 | −3.541 |  |
| Br 52 | 6.29 | −73.056 | −69.431 | −3.625 |  |
| Br 53 | 6.87 | −73.066 | −69.529 | −3.537 |  |
| Rb 62 | 7.03 | −63.896 | −60.028 | −3.868 |  |
| Br 54 | 7.13 | −73.104 | −69.610 | −3.495 |  |
| Br 55 | 7.25 | −73.028 | −69.546 | −3.482 |  |
| Br 56 | 7.89 | −73.040 | −69.408 | −3.632 |  |

The 29 inner atoms' mean shift is −3.289 eV, with a scatter of 0.059 about a slope that, if it went on, would drop 0.57 eV from the middle to a side.

No band edges are taken from this face, since its two sides differ, and its middle holds a field of about 0.07 V/Å, in a slab 16 Å thick. Its own highest filled level lies 6.67 and 5.68 eV under the vacuum below and above.

## The (101) face

The slab has 72 atoms in 2 repeats of the crystal, and as cut is 16.7 Å thick. No thicker one was run in DFT.

This is VASP's electrostatic energy of an electron, averaged over planes, on the slab's own zero. Each pair is a height above the slab's middle in Å and the energy in eV.

```
−15.80 2.469; −15.30 2.469; −14.80 2.469; −14.30 2.469; −13.80 2.469; −13.30 2.469; −12.80 2.469; −12.30 2.470; −11.80 2.470; −11.30 2.470; −10.80 2.469; −10.30 2.464; −9.80 2.435; −9.30 2.275; −8.80 1.670; −8.30 1.221; −7.80 0.188; −7.30 −0.980; −6.80 −1.874; −6.30 −2.439; −5.80 −3.822; −5.30 −4.598; −4.80 −4.666; −4.30 −3.443; −3.80 −3.320; −3.30 −4.056; −2.80 −4.493; −2.30 −4.481; −1.80 −4.205; −1.30 −4.031; −0.80 −3.558; −0.30 −2.383; 0.20 −1.943; 0.70 −2.699; 1.20 −3.339; 1.70 −3.517; 2.20 −3.663; 2.70 −3.614; 3.20 −2.821; 3.70 −2.189; 4.20 −3.111; 4.70 −3.666; 5.20 −3.605; 5.70 −3.950; 6.20 −3.653; 6.70 −2.210; 7.20 −0.520; 7.70 1.154; 8.20 2.090; 8.70 2.616; 9.20 3.189; 9.70 3.526; 10.20 3.585; 10.70 3.596; 11.20 3.599; 11.70 3.600; 12.20 3.600; 12.70 3.600; 13.20 3.600; 13.70 3.600; 14.20 3.600; 14.70 3.600; 15.20 3.600; 15.70 3.600
```

The vacuum level, read 1.5 Å from the cell's edge, is 2.469 eV below the slab and 3.600 above it. It changes by 0.000 eV over the next 0.7 Å inward.

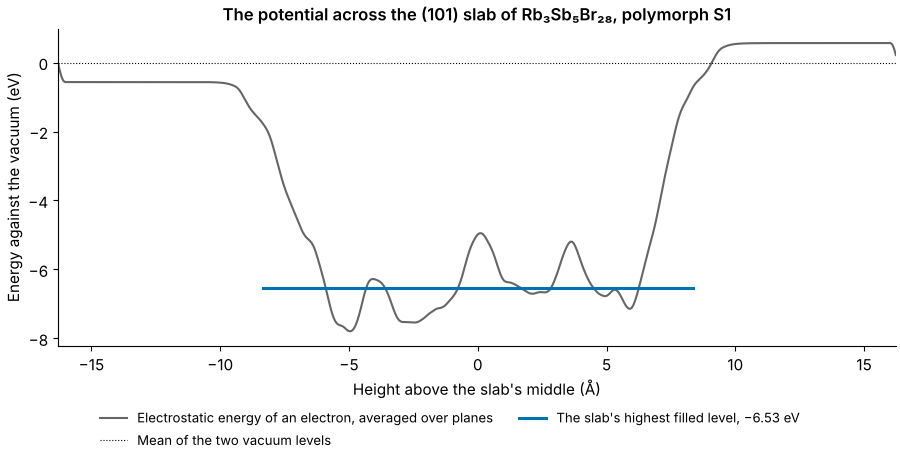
The potential across the (101) slab in r²SCAN+rVV10, with the slab's own highest filled level. The step at the cell's edge is the dipole correction.

VASP printed the potential at each atom's core, and the levels at the k-points of the slab's highest filled one and its lowest empty one:

```
 average (electrostatic) potential at core
       1 -73.1439       2 -73.5349       3 -73.0539       4 -73.3439       5 -73.0445
       6 -73.6807       7 -73.0835       8 -73.1696       9 -73.7736      10 -73.1096
      11 -73.2180      12 -73.0978      13 -73.1281      14 -72.9205      15 -72.7439
      16 -73.2098      17 -73.1531      18 -73.5584      19 -73.1269      20 -72.8624
      21 -73.1785      22 -73.1057      23 -73.1887      24 -72.8991      25 -72.9758
      26 -72.9063      27 -73.0544      28 -72.8286      29 -73.2426      30 -72.8102
      31 -72.4974      32 -72.7006      33 -72.7007      34 -73.3753      35 -72.6955
      36 -72.7923      37 -73.3051      38 -72.5290      39 -72.4603      40 -72.4938
      41 -72.4386      42 -72.3982      43 -72.1836      44 -72.7310      45 -72.6987
      46 -72.9581      47 -72.6684      48 -71.9929      49 -72.4355      50 -72.3863
      51 -72.5107      52 -72.1347      53 -72.3793      54 -72.3019      55 -72.2040
      56 -72.0102      57 -63.8592      58 -63.6035      59 -63.3751      60 -63.2842
      61 -62.9712      62 -63.1646      63 -96.3404      64 -97.1001      65 -97.0675
      66 -96.8706      67 -95.9560      68 -95.6908      69 -96.6431      70 -96.5043
      71 -96.3563      72 -95.1579

 k-point     4 :       0.5000    0.5000    0.0000
  band No.  band energies     occupation 
    296      -3.6748      2.00000
    297      -3.5967      2.00000
    298      -3.4963      2.00000
    299      -2.7910      0.00000
    300      -2.7598      0.00000
    301      -2.5473      0.00000

 k-point     2 :       0.5000    0.0000    0.0000
  band No.  band energies     occupation 
    296      -3.6670      2.00000
    297      -3.6119      2.00000
    298      -3.5036      2.00000
    299      -2.9382      0.00000
    300      -2.6526      0.00000
    301      -2.5271      0.00000
```

The potential at each atom's core, in eV, is compared with that at the same site of the crystal. The atoms marked as inner give the shift between the two zeros, and the others show how far the face's influence reaches.

| Atom | Height (Å) | In the slab | In the crystal | Shift | Inner |
| --- | --- | --- | --- | --- | --- |
| Br 1 | −8.43 | −73.144 | −69.660 | −3.484 |  |
| Br 3 | −7.26 | −73.054 | −69.234 | −3.820 |  |
| Sb 63 | −7.22 | −96.340 | −92.435 | −3.905 |  |
| Br 2 | −7.14 | −73.535 | −70.061 | −3.474 |  |
| Br 4 | −6.41 | −73.344 | −69.408 | −3.936 |  |
| Br 5 | −6.11 | −73.044 | −69.516 | −3.528 |  |
| Br 6 | −6.09 | −73.681 | −70.026 | −3.655 |  |
| Br 7 | −5.76 | −73.084 | −69.550 | −3.533 |  |
| Br 8 | −5.60 | −73.170 | −69.610 | −3.560 |  |
| Rb 57 | −5.32 | −63.859 | −60.028 | −3.832 |  |
| Br 9 | −5.19 | −73.774 | −70.153 | −3.621 |  |
| Br 10 | −5.12 | −73.110 | −69.497 | −3.612 |  |
| Br 11 | −5.03 | −73.218 | −69.269 | −3.949 |  |
| Rb 58 | −4.86 | −63.603 | −59.773 | −3.830 |  |
| Br 12 | −4.47 | −73.098 | −69.414 | −3.683 |  |
| Sb 64 | −4.38 | −97.100 | −93.483 | −3.617 |  |
| Br 13 | −4.37 | −73.128 | −69.441 | −3.687 |  |
| Br 14 | −3.76 | −72.921 | −69.350 | −3.571 |  |
| Br 15 | −3.44 | −72.744 | −69.178 | −3.565 |  |
| Br 16 | −3.26 | −73.210 | −69.606 | −3.604 |  |
| Sb 65 | −3.20 | −97.067 | −93.414 | −3.653 |  |
| Br 18 | −3.09 | −73.558 | −69.796 | −3.763 |  |
| Br 17 | −2.85 | −73.153 | −69.546 | −3.607 |  |
| Br 19 | −2.53 | −73.127 | −69.529 | −3.598 | yes |
| Br 20 | −2.50 | −72.862 | −69.294 | −3.568 | yes |
| Br 21 | −2.04 | −73.178 | −69.489 | −3.690 | yes |
| Sb 66 | −1.99 | −96.871 | −93.288 | −3.583 | yes |
| Br 22 | −1.92 | −73.106 | −69.431 | −3.675 | yes |
| Sb 67 | −1.73 | −95.956 | −92.425 | −3.531 | yes |
| Rb 59 | −1.31 | −63.375 | −59.883 | −3.492 | yes |
| Br 23 | −1.23 | −73.189 | −69.567 | −3.622 | yes |
| Br 24 | −0.98 | −72.899 | −69.365 | −3.534 | yes |
| Br 25 | −0.73 | −72.976 | −69.424 | −3.551 | yes |
| Br 26 | −0.65 | −72.906 | −69.377 | −3.529 | yes |
| Br 27 | −0.63 | −73.054 | −69.660 | −3.395 | yes |
| Br 28 | −0.19 | −72.829 | −69.293 | −3.536 | yes |
| Br 29 | 0.44 | −73.243 | −70.061 | −3.182 | yes |
| Sb 68 | 0.56 | −95.691 | −92.435 | −3.255 | yes |
| Br 30 | 0.63 | −72.810 | −69.353 | −3.457 | yes |
| Br 31 | 0.92 | −72.497 | −69.234 | −3.264 | yes |
| Br 32 | 1.28 | −72.701 | −69.408 | −3.293 | yes |
| Br 33 | 1.44 | −72.701 | −69.516 | −3.184 | yes |
| Rb 60 | 1.51 | −63.284 | −60.028 | −3.257 | yes |
| Br 34 | 1.69 | −73.375 | −70.026 | −3.349 | yes |
| Br 35 | 2.04 | −72.695 | −69.550 | −3.145 | yes |
| Br 36 | 2.07 | −72.792 | −69.610 | −3.183 | yes |
| Br 37 | 2.43 | −73.305 | −70.153 | −3.152 | yes |
| Br 38 | 2.58 | −72.529 | −69.497 | −3.032 | yes |
| Rb 61 | 2.62 | −62.971 | −59.773 | −3.198 | yes |
| Br 39 | 2.79 | −72.460 | −69.269 | −3.192 | yes |
| Br 40 | 3.20 | −72.494 | −69.414 | −3.079 |  |
| Br 41 | 3.32 | −72.439 | −69.441 | −2.998 |  |
| Sb 69 | 3.34 | −96.643 | −93.483 | −3.160 |  |
| Br 42 | 3.95 | −72.398 | −69.350 | −3.049 |  |
| Br 44 | 4.42 | −72.731 | −69.606 | −3.125 |  |
| Br 43 | 4.48 | −72.184 | −69.178 | −3.005 |  |
| Sb 70 | 4.52 | −96.504 | −93.414 | −3.090 |  |
| Br 45 | 4.56 | −72.699 | −69.546 | −3.153 |  |
| Br 46 | 4.61 | −72.958 | −69.796 | −3.163 |  |
| Br 47 | 5.16 | −72.668 | −69.529 | −3.139 |  |
| Br 48 | 5.40 | −71.993 | −69.294 | −2.699 |  |
| Br 49 | 5.67 | −72.436 | −69.489 | −2.947 |  |
| Br 50 | 5.76 | −72.386 | −69.431 | −2.956 |  |
| Sb 71 | 5.81 | −96.356 | −93.288 | −3.069 |  |
| Sb 72 | 6.09 | −95.158 | −92.425 | −2.733 |  |
| Rb 62 | 6.15 | −63.165 | −59.883 | −3.281 |  |
| Br 51 | 6.42 | −72.511 | −69.567 | −2.944 |  |
| Br 52 | 6.53 | −72.135 | −69.365 | −2.769 |  |
| Br 54 | 7.04 | −72.302 | −69.377 | −2.925 |  |
| Br 53 | 7.07 | −72.379 | −69.424 | −2.955 |  |
| Br 55 | 7.53 | −72.204 | −69.293 | −2.911 |  |
| Br 56 | 8.51 | −72.010 | −69.353 | −2.657 |  |

The 27 inner atoms' mean shift is −3.387 eV, with a scatter of 0.078 about a slope that, if it went on, would drop 0.85 eV from the middle to a side.

No band edges are taken from this face, since its two sides differ, and its middle holds a field of about 0.1 V/Å, in a slab 17 Å thick. Its own highest filled level lies 5.96 and 7.10 eV under the vacuum below and above.

## Limits

The faces are clean and in vacuum. Water, adsorbates or another termination add dipoles, which would move these levels. Spin–orbit coupling is left out, and would move an edge that lies on a heavy element. (001) gives no band edges, since its two sides differ, and its middle holds a field of about 0.03 V/Å, in a slab 21 Å thick. (110) gives no band edges, since its two sides differ, and its middle holds a field of about 0.07 V/Å, in a slab 16 Å thick. (101) gives no band edges, since its two sides differ, and its middle holds a field of about 0.1 V/Å, in a slab 17 Å thick.
